# Absorption with the atoms in motion: Y3Ga5B8O24, polymorph F1

The nominal charges in Y3Ga5B8O24 are Y +3, Ga +3, B +3 and O -2.

## Absorption with the atoms in motion, of Y3Ga5B8O24 in polymorph F1

Structure: F1-1 (P-1), 40 atoms; these results are for that ordering alone

Displacing a supercell's atoms lets light drive transitions that the static crystal forbids, by momentum or by symmetry, and it shifts and smears the allowed ones. So the independent-particle spectrum of the main supercell of 160 atoms, from the calculation of the gap against temperature, is compared at rest and as displaced for 300 K. Each is VASP's, in r²SCAN+rVV10 at the held density, on a 3×2×2 mesh of 6 distinct wave vectors, with Gaussians of 0.1 eV. It is used up to 9.20 eV, within which the empty bands cover every transition. The density comes from one wave vector and the mesh need not have the crystal's symmetry, so directions that should be alike can differ a little.

### At rest

The least gap on the mesh is 5.2031 eV. VASP printed these diagonal components:

```
  frequency dependent IMAGINARY DIELECTRIC FUNCTION (independent particle, no local field effects) density-density
     E(ev)      X         Y         Z
    4.000000    0.000000    0.000000    0.000000
    4.100000    0.000000    0.000000    0.000000
    4.200000    0.000000    0.000000    0.000000
    4.300000    0.000000    0.000000    0.000000
    4.400000    0.000000    0.000000    0.000000
    4.500000    0.000000    0.000000    0.000000
    4.600000    0.000000    0.000000    0.000000
    4.700000    0.000000    0.000000    0.000000
    4.800000    0.000000    0.000000    0.000000
    4.900000    0.000000    0.000000    0.000000
    5.000000    0.000002    0.000001    0.000001
    5.100000    0.000226    0.000061    0.000075
    5.200000    0.006163    0.001285    0.001005
    5.300000    0.051737    0.029354    0.003743
    5.400000    0.225375    0.282613    0.010392
    5.500000    0.513511    0.509384    0.017154
    5.600000    0.380419    0.260183    0.018215
    5.700000    0.220632    0.214946    0.041660
    5.800000    0.170294    0.232737    0.089902
    5.900000    0.226448    0.285848    0.167489
    6.000000    0.397548    0.282851    0.192031
    6.100000    0.500910    0.369148    0.196775
    6.200000    0.513399    0.500043    0.226233
    6.300000    0.602936    0.671292    0.236769
    6.400000    0.821623    0.885216    0.259580
    6.500000    0.998299    1.152223    0.370959
    6.600000    1.253040    1.258273    0.630209
    6.700000    1.460391    1.423068    0.889671
    6.800000    1.627349    1.684241    1.169355
    6.900000    1.856568    1.825387    1.446174
    7.000000    1.867997    2.140352    1.655871
    7.100000    2.104130    2.469366    1.988237
    7.200000    2.548498    2.781603    2.367182
    7.300000    2.748259    2.573214    2.500922
    7.400000    2.645565    2.493586    2.461190
    7.500000    2.657586    2.696662    2.207901
    7.600000    2.985973    3.086423    2.141408
    7.700000    3.316037    3.462079    2.163101
    7.800000    3.545835    3.804401    2.252607
    7.900000    3.856562    3.990685    2.567168
    8.000000    3.737087    3.527260    3.114088
    8.100000    3.713005    3.243493    3.284854
    8.200000    3.743495    3.287685    2.787885
    8.300000    3.674238    3.375279    2.640473
    8.400000    3.750711    3.660889    2.935482
    8.500000    3.655885    3.401961    2.894388
    8.600000    3.423485    3.041232    2.683223
    8.700000    3.190845    3.051012    2.540553
    8.800000    3.065660    2.909215    2.492680
    8.900000    3.033697    2.987508    2.559721
    9.000000    3.300338    3.421343    2.730940
    9.100000    3.487601    3.915210    2.762330
    9.200000    4.010682    4.327091    2.941511
```

### At 300 K, pattern 1, forward

The least gap on the mesh is 4.8204 eV. VASP printed these diagonal components:

```
  frequency dependent IMAGINARY DIELECTRIC FUNCTION (independent particle, no local field effects) density-density
     E(ev)      X         Y         Z
    4.000000    0.000000    0.000000    0.000000
    4.100000    0.000000    0.000000    0.000000
    4.200000    0.000000    0.000000    0.000000
    4.300000    0.000000    0.000000    0.000000
    4.400000    0.000000    0.000000    0.000000
    4.500000    0.000000    0.000000    0.000000
    4.600000    0.000005    0.000070    0.000001
    4.700000    0.000333    0.002949    0.000092
    4.800000    0.005642    0.024622    0.001319
    4.900000    0.033466    0.065095    0.004860
    5.000000    0.097504    0.112419    0.009200
    5.100000    0.166265    0.168055    0.013624
    5.200000    0.233845    0.262210    0.017881
    5.300000    0.268814    0.251964    0.027745
    5.400000    0.279849    0.208236    0.043356
    5.500000    0.247954    0.220956    0.070507
    5.600000    0.326680    0.302856    0.126169
    5.700000    0.394420    0.417328    0.185826
    5.800000    0.447522    0.517316    0.236198
    5.900000    0.517274    0.583361    0.260896
    6.000000    0.626356    0.622898    0.311423
    6.100000    0.744466    0.734036    0.406227
    6.200000    0.868006    0.870610    0.503875
    6.300000    1.019324    1.015126    0.622776
    6.400000    1.136369    1.243106    0.756864
    6.500000    1.249606    1.440071    0.887182
    6.600000    1.384231    1.624839    1.054259
    6.700000    1.515188    1.754050    1.236818
    6.800000    1.770431    1.969776    1.370281
    6.900000    1.976983    2.204313    1.537589
    7.000000    2.096173    2.322226    1.719355
    7.100000    2.155016    2.399427    1.907453
    7.200000    2.364527    2.562626    2.107378
    7.300000    2.641575    2.741181    2.318043
    7.400000    2.854974    2.896237    2.476790
    7.500000    3.052350    3.074172    2.550304
    7.600000    3.191195    3.211272    2.622975
    7.700000    3.267883    3.283021    2.651445
    7.800000    3.330493    3.352432    2.680163
    7.900000    3.434386    3.464570    2.818145
    8.000000    3.439138    3.493126    2.953422
    8.100000    3.588588    3.423753    2.949069
    8.200000    3.693925    3.518813    2.908862
    8.300000    3.608683    3.565741    2.914395
    8.400000    3.606059    3.544596    2.995560
    8.500000    3.613801    3.543177    2.969036
    8.600000    3.545855    3.532767    2.847612
    8.700000    3.472798    3.625217    2.852591
    8.800000    3.474849    3.665915    2.888191
    8.900000    3.554176    3.678364    2.942267
    9.000000    3.633019    3.707297    2.947500
    9.100000    3.687258    3.807576    2.958744
    9.200000    3.821192    3.933099    2.906576
```

### At 300 K, pattern 1, reversed

The least gap on the mesh is 4.4839 eV. VASP printed these diagonal components:

```
  frequency dependent IMAGINARY DIELECTRIC FUNCTION (independent particle, no local field effects) density-density
     E(ev)      X         Y         Z
    4.000000    0.000000    0.000000    0.000000
    4.100000    0.000000    0.000000    0.000000
    4.200000    0.000000    0.000001    0.000000
    4.300000    0.000063    0.000181    0.000005
    4.400000    0.001360    0.003630    0.000126
    4.500000    0.005911    0.011761    0.000606
    4.600000    0.012368    0.008463    0.001840
    4.700000    0.031116    0.011520    0.005112
    4.800000    0.073030    0.040564    0.007573
    4.900000    0.128701    0.102219    0.013189
    5.000000    0.132365    0.162566    0.027016
    5.100000    0.218481    0.191986    0.049520
    5.200000    0.308688    0.156123    0.070508
    5.300000    0.276663    0.190930    0.078602
    5.400000    0.334199    0.281290    0.101862
    5.500000    0.349790    0.319510    0.128205
    5.600000    0.380434    0.378774    0.166442
    5.700000    0.395863    0.403573    0.190877
    5.800000    0.476179    0.461932    0.241218
    5.900000    0.578103    0.564072    0.296872
    6.000000    0.651140    0.663111    0.341661
    6.100000    0.718470    0.818522    0.389925
    6.200000    0.819969    0.977119    0.498422
    6.300000    0.984086    1.115805    0.631821
    6.400000    1.121647    1.239373    0.732734
    6.500000    1.318322    1.356915    0.921067
    6.600000    1.533821    1.424559    1.162564
    6.700000    1.707851    1.586721    1.330011
    6.800000    1.875063    1.850527    1.445802
    6.900000    2.077826    2.091704    1.623676
    7.000000    2.260348    2.287393    1.810097
    7.100000    2.357829    2.444241    1.969243
    7.200000    2.583200    2.639118    2.079573
    7.300000    2.769767    2.784878    2.156412
    7.400000    2.932773    2.844622    2.187880
    7.500000    3.082951    2.987206    2.290907
    7.600000    3.168258    3.173985    2.457200
    7.700000    3.362332    3.266187    2.612197
    7.800000    3.585940    3.282351    2.735734
    7.900000    3.694863    3.275745    2.847808
    8.000000    3.607202    3.350361    2.929608
    8.100000    3.581311    3.403119    2.958875
    8.200000    3.583063    3.380898    2.896733
    8.300000    3.546781    3.366827    2.896393
    8.400000    3.489511    3.369493    2.940086
    8.500000    3.382182    3.351407    2.914548
    8.600000    3.299053    3.336267    2.865909
    8.700000    3.247042    3.409553    2.818099
    8.800000    3.283443    3.514882    2.863755
    8.900000    3.416964    3.607134    2.898508
    9.000000    3.527214    3.734665    2.942966
    9.100000    3.613616    3.816862    2.975194
    9.200000    3.810363    3.853733    3.034978
```

### At 300 K, pattern 2, forward

The least gap on the mesh is 4.7319 eV. VASP printed these diagonal components:

```
  frequency dependent IMAGINARY DIELECTRIC FUNCTION (independent particle, no local field effects) density-density
     E(ev)      X         Y         Z
    4.000000    0.000000    0.000000    0.000000
    4.100000    0.000000    0.000000    0.000000
    4.200000    0.000000    0.000000    0.000000
    4.300000    0.000000    0.000000    0.000000
    4.400000    0.000000    0.000000    0.000000
    4.500000    0.000001    0.000002    0.000001
    4.600000    0.000100    0.000234    0.000082
    4.700000    0.003489    0.004664    0.001587
    4.800000    0.031484    0.028990    0.007227
    4.900000    0.079924    0.095509    0.014606
    5.000000    0.114793    0.169037    0.023798
    5.100000    0.189287    0.167036    0.033366
    5.200000    0.186651    0.142578    0.037277
    5.300000    0.181517    0.171078    0.047333
    5.400000    0.210353    0.229972    0.067352
    5.500000    0.235850    0.250992    0.098737
    5.600000    0.326056    0.312067    0.138347
    5.700000    0.404436    0.385036    0.168274
    5.800000    0.482565    0.469340    0.201950
    5.900000    0.562557    0.546649    0.249479
    6.000000    0.628419    0.618584    0.309945
    6.100000    0.720430    0.728384    0.379628
    6.200000    0.851993    0.859248    0.459099
    6.300000    1.003596    0.979251    0.589418
    6.400000    1.145111    1.141417    0.757945
    6.500000    1.237022    1.341683    0.909520
    6.600000    1.373481    1.503396    1.079351
    6.700000    1.492839    1.629863    1.303645
    6.800000    1.664914    1.798548    1.542900
    6.900000    1.871516    2.019579    1.786169
    7.000000    2.103100    2.163872    1.953245
    7.100000    2.333966    2.349074    2.027063
    7.200000    2.524672    2.611547    2.121012
    7.300000    2.674494    2.780191    2.252399
    7.400000    2.924740    3.020891    2.302878
    7.500000    3.170628    3.072007    2.349709
    7.600000    3.377279    3.151481    2.443759
    7.700000    3.443125    3.298356    2.522761
    7.800000    3.569095    3.442291    2.685206
    7.900000    3.697121    3.550549    2.831585
    8.000000    3.631176    3.569022    2.790094
    8.100000    3.584607    3.644111    2.806618
    8.200000    3.628868    3.653459    2.840201
    8.300000    3.692541    3.530889    2.835836
    8.400000    3.673675    3.362170    2.753470
    8.500000    3.518453    3.282627    2.767380
    8.600000    3.450019    3.383957    2.782542
    8.700000    3.457037    3.505962    2.804447
    8.800000    3.505194    3.522232    2.895566
    8.900000    3.648794    3.546657    2.907734
    9.000000    3.771879    3.636543    2.903343
    9.100000    3.844926    3.786582    2.900632
    9.200000    3.831505    3.938967    2.948589
```

### At 300 K, pattern 2, reversed

The least gap on the mesh is 4.6182 eV. VASP printed these diagonal components:

```
  frequency dependent IMAGINARY DIELECTRIC FUNCTION (independent particle, no local field effects) density-density
     E(ev)      X         Y         Z
    4.000000    0.000000    0.000000    0.000000
    4.100000    0.000000    0.000000    0.000000
    4.200000    0.000000    0.000000    0.000000
    4.300000    0.000000    0.000000    0.000000
    4.400000    0.000037    0.000060    0.000004
    4.500000    0.001310    0.002146    0.000118
    4.600000    0.008109    0.012457    0.000746
    4.700000    0.018373    0.015151    0.001367
    4.800000    0.051188    0.019397    0.001805
    4.900000    0.098432    0.043318    0.003085
    5.000000    0.144753    0.076163    0.006456
    5.100000    0.171415    0.154228    0.015075
    5.200000    0.201853    0.229724    0.025815
    5.300000    0.273476    0.270417    0.034486
    5.400000    0.277714    0.298395    0.048796
    5.500000    0.284368    0.282726    0.068379
    5.600000    0.324104    0.320377    0.108993
    5.700000    0.394273    0.431240    0.166368
    5.800000    0.444657    0.482879    0.200543
    5.900000    0.517029    0.511161    0.245281
    6.000000    0.620045    0.590863    0.312907
    6.100000    0.688197    0.721930    0.377831
    6.200000    0.807999    0.896979    0.449848
    6.300000    0.988829    1.082541    0.532807
    6.400000    1.177848    1.215880    0.630882
    6.500000    1.329512    1.380094    0.764860
    6.600000    1.489345    1.527469    0.966971
    6.700000    1.709142    1.730543    1.202820
    6.800000    1.820972    1.909125    1.387388
    6.900000    1.875073    2.085610    1.602277
    7.000000    2.108862    2.247724    1.796618
    7.100000    2.287357    2.366836    2.029579
    7.200000    2.413744    2.514930    2.223014
    7.300000    2.500365    2.706907    2.290450
    7.400000    2.713960    2.866649    2.390820
    7.500000    2.980940    2.988099    2.479858
    7.600000    3.145966    3.120853    2.541155
    7.700000    3.345732    3.353970    2.645909
    7.800000    3.547605    3.482014    2.749505
    7.900000    3.649682    3.462975    2.897289
    8.000000    3.732873    3.505870    2.940335
    8.100000    3.808459    3.564363    2.903260
    8.200000    3.793809    3.530227    3.012031
    8.300000    3.647110    3.431447    3.031865
    8.400000    3.598132    3.431454    3.008954
    8.500000    3.598579    3.348565    2.920325
    8.600000    3.547591    3.314082    2.811093
    8.700000    3.448324    3.369079    2.776028
    8.800000    3.396517    3.406205    2.782147
    8.900000    3.385433    3.556070    2.786098
    9.000000    3.396303    3.704371    2.863188
    9.100000    3.513044    3.733907    2.882318
    9.200000    3.659945    3.763192    2.836776
```

### The onset and the weight

VASP's data file has the same curves more finely. Averaged over the three directions, over steps of 0.02 eV, and over each pair of arrangements, they are:

```
E (eV), at rest, pattern 1, pattern 2
4.32 0.0000 0.0001 0.0000
4.34 0.0000 0.0002 0.0000
4.36 0.0000 0.0003 0.0000
4.38 0.0000 0.0005 0.0000
4.40 0.0000 0.0009 0.0000
4.42 0.0000 0.0013 0.0000
4.44 0.0000 0.0017 0.0001
4.46 0.0000 0.0022 0.0002
4.48 0.0000 0.0027 0.0003
4.50 0.0000 0.0030 0.0006
4.52 0.0000 0.0033 0.0010
4.54 0.0000 0.0034 0.0015
4.56 0.0000 0.0035 0.0021
4.58 0.0000 0.0036 0.0029
4.60 0.0000 0.0038 0.0036
4.62 0.0000 0.0042 0.0043
4.64 0.0000 0.0048 0.0050
4.66 0.0000 0.0057 0.0057
4.68 0.0000 0.0069 0.0065
4.70 0.0000 0.0085 0.0075
4.72 0.0000 0.0106 0.0090
4.74 0.0000 0.0132 0.0112
4.76 0.0000 0.0165 0.0143
4.78 0.0000 0.0206 0.0184
4.80 0.0000 0.0255 0.0234
4.82 0.0000 0.0312 0.0292
4.84 0.0000 0.0375 0.0355
4.86 0.0000 0.0443 0.0422
4.88 0.0000 0.0512 0.0490
4.90 0.0000 0.0579 0.0558
4.92 0.0000 0.0644 0.0626
4.94 0.0000 0.0707 0.0692
4.96 0.0000 0.0769 0.0758
4.98 0.0000 0.0833 0.0824
5.00 0.0000 0.0902 0.0892
5.02 0.0000 0.0977 0.0961
5.04 0.0000 0.1059 0.1030
5.06 0.0000 0.1149 0.1098
5.08 0.0000 0.1245 0.1161
5.10 0.0001 0.1347 0.1217
5.12 0.0002 0.1449 0.1262
5.14 0.0005 0.1547 0.1297
5.16 0.0009 0.1634 0.1324
5.18 0.0017 0.1702 0.1348
5.20 0.0029 0.1747 0.1374
5.22 0.0047 0.1772 0.1406
5.24 0.0077 0.1781 0.1449
5.26 0.0121 0.1786 0.1503
5.28 0.0187 0.1798 0.1565
5.30 0.0286 0.1826 0.1630
5.32 0.0430 0.1870 0.1696
5.34 0.0636 0.1927 0.1756
5.36 0.0920 0.1987 0.1809
5.38 0.1288 0.2040 0.1852
5.40 0.1731 0.2080 0.1887
5.42 0.2219 0.2106 0.1915
5.44 0.2698 0.2124 0.1938
5.46 0.3102 0.2143 0.1962
5.48 0.3367 0.2176 0.1993
5.50 0.3455 0.2230 0.2036
5.52 0.3366 0.2310 0.2098
5.54 0.3134 0.2415 0.2183
5.56 0.2821 0.2539 0.2289
5.58 0.2492 0.2671 0.2413
5.60 0.2200 0.2802 0.2550
5.62 0.1972 0.2923 0.2695
5.64 0.1811 0.3032 0.2840
5.66 0.1706 0.3129 0.2983
5.68 0.1638 0.3221 0.3119
5.70 0.1592 0.3314 0.3249
5.72 0.1560 0.3416 0.3370
5.74 0.1544 0.3533 0.3485
5.76 0.1548 0.3666 0.3593
5.78 0.1581 0.3812 0.3699
5.80 0.1645 0.3967 0.3803
5.82 0.1742 0.4124 0.3911
5.84 0.1863 0.4274 0.4022
5.86 0.1998 0.4415 0.4138
5.88 0.2135 0.4545 0.4260
5.90 0.2265 0.4668 0.4387
5.92 0.2388 0.4788 0.4522
5.94 0.2508 0.4912 0.4664
5.96 0.2631 0.5047 0.4815
5.98 0.2765 0.5197 0.4972
6.00 0.2908 0.5362 0.5135
6.02 0.3056 0.5542 0.5302
6.04 0.3198 0.5734 0.5473
6.06 0.3330 0.5934 0.5649
6.08 0.3447 0.6141 0.5833
6.10 0.3556 0.6353 0.6028
6.12 0.3662 0.6573 0.6236
6.14 0.3770 0.6801 0.6458
6.16 0.3885 0.7042 0.6695
6.18 0.4006 0.7297 0.6946
6.20 0.4133 0.7564 0.7209
6.22 0.4270 0.7842 0.7483
6.24 0.4422 0.8127 0.7765
6.26 0.4598 0.8415 0.8051
6.28 0.4803 0.8700 0.8339
6.30 0.5039 0.8981 0.8627
6.32 0.5302 0.9258 0.8916
6.34 0.5588 0.9534 0.9208
6.36 0.5894 0.9811 0.9505
6.38 0.6216 1.0094 0.9808
6.40 0.6556 1.0384 1.0115
6.42 0.6911 1.0682 1.0423
6.44 0.7278 1.0989 1.0728
6.46 0.7652 1.1303 1.1026
6.48 0.8028 1.1626 1.1317
6.50 0.8405 1.1956 1.1605
6.52 0.8790 1.2293 1.1896
6.54 0.9188 1.2634 1.2200
6.56 0.9603 1.2975 1.2523
6.58 1.0034 1.3312 1.2868
6.60 1.0471 1.3640 1.3234
6.62 1.0906 1.3958 1.3615
6.64 1.1330 1.4268 1.4000
6.66 1.1744 1.4577 1.4381
6.68 1.2157 1.4891 1.4753
6.70 1.2578 1.5219 1.5114
6.72 1.3019 1.5565 1.5468
6.74 1.3480 1.5932 1.5818
6.76 1.3960 1.6319 1.6168
6.78 1.4449 1.6722 1.6519
6.80 1.4936 1.7137 1.6873
6.82 1.5412 1.7557 1.7231
6.84 1.5869 1.7976 1.7595
6.86 1.6303 1.8390 1.7966
6.88 1.6711 1.8795 1.8346
6.90 1.7092 1.9186 1.8734
6.92 1.7451 1.9560 1.9127
6.94 1.7794 1.9913 1.9520
6.96 1.8135 2.0243 1.9903
6.98 1.8492 2.0547 2.0271
7.00 1.8884 2.0825 2.0621
7.02 1.9332 2.1079 2.0957
7.04 1.9850 2.1317 2.1287
7.06 2.0447 2.1551 2.1620
7.08 2.1125 2.1793 2.1964
7.10 2.1876 2.2057 2.2324
7.12 2.2683 2.2357 2.2692
7.14 2.3513 2.2696 2.3057
7.16 2.4321 2.3072 2.3406
7.18 2.5051 2.3477 2.3725
7.20 2.5646 2.3894 2.4013
7.22 2.6065 2.4307 2.4275
7.24 2.6289 2.4700 2.4524
7.26 2.6335 2.5062 2.4777
7.28 2.6244 2.5390 2.5047
7.30 2.6073 2.5685 2.5343
7.32 2.5878 2.5955 2.5664
7.34 2.5699 2.6210 2.6004
7.36 2.5552 2.6463 2.6353
7.38 2.5435 2.6722 2.6699
7.40 2.5335 2.6989 2.7032
7.42 2.5243 2.7266 2.7347
7.44 2.5161 2.7549 2.7639
7.46 2.5109 2.7833 2.7910
7.48 2.5116 2.8116 2.8162
7.50 2.5215 2.8396 2.8402
7.52 2.5429 2.8672 2.8636
7.54 2.5769 2.8943 2.8872
7.56 2.6227 2.9208 2.9115
7.58 2.6777 2.9463 2.9369
7.60 2.7380 2.9708 2.9635
7.62 2.7989 2.9939 2.9908
7.64 2.8558 3.0158 3.0186
7.66 2.9052 3.0364 3.0465
7.68 2.9461 3.0557 3.0741
7.70 2.9802 3.0738 3.1017
7.72 3.0119 3.0910 3.1295
7.74 3.0465 3.1079 3.1578
7.76 3.0885 3.1250 3.1870
7.78 3.1404 3.1426 3.2166
7.80 3.2013 3.1612 3.2459
7.82 3.2672 3.1808 3.2737
7.84 3.3325 3.2008 3.2988
7.86 3.3911 3.2206 3.3199
7.88 3.4382 3.2393 3.3363
7.90 3.4705 3.2557 3.3479
7.92 3.4876 3.2692 3.3552
7.94 3.4912 3.2795 3.3590
7.96 3.4849 3.2867 3.3607
7.98 3.4730 3.2917 3.3612
8.00 3.4596 3.2955 3.3616
8.02 3.4477 3.2990 3.3628
8.04 3.4384 3.3029 3.3654
8.06 3.4311 3.3074 3.3699
8.08 3.4237 3.3124 3.3767
8.10 3.4134 3.3174 3.3853
8.12 3.3976 3.3220 3.3947
8.14 3.3747 3.3258 3.4034
8.16 3.3447 3.3286 3.4095
8.18 3.3097 3.3301 3.4118
8.20 3.2732 3.3303 3.4095
8.22 3.2402 3.3290 3.4032
8.24 3.2155 3.3265 3.3940
8.26 3.2040 3.3231 3.3833
8.28 3.2087 3.3194 3.3723
8.30 3.2310 3.3166 3.3616
8.32 3.2692 3.3153 3.3514
8.34 3.3182 3.3159 3.3410
8.36 3.3703 3.3183 3.3300
8.38 3.4163 3.3215 3.3179
8.40 3.4477 3.3241 3.3046
8.42 3.4591 3.3247 3.2904
8.44 3.4487 3.3222 3.2760
8.46 3.4185 3.3163 3.2623
8.48 3.3729 3.3071 3.2500
8.50 3.3171 3.2956 3.2395
8.52 3.2564 3.2829 3.2310
8.54 3.1957 3.2700 3.2244
8.56 3.1392 3.2578 3.2197
8.58 3.0900 3.2469 3.2165
8.60 3.0499 3.2381 3.2150
8.62 3.0183 3.2318 3.2150
8.64 2.9932 3.2285 3.2165
8.66 2.9714 3.2285 3.2192
8.68 2.9500 3.2318 3.2228
8.70 2.9274 3.2377 3.2268
8.72 2.9035 3.2454 3.2310
8.74 2.8796 3.2540 3.2352
8.76 2.8572 3.2631 3.2397
8.78 2.8379 3.2722 3.2450
8.80 2.8229 3.2819 3.2514
8.82 2.8132 3.2926 3.2593
8.84 2.8103 3.3047 3.2688
8.86 2.8161 3.3185 3.2798
8.88 2.8325 3.3337 3.2920
8.90 2.8611 3.3496 3.3052
8.92 2.9026 3.3652 3.3192
8.94 2.9558 3.3799 3.3339
8.96 3.0181 3.3931 3.3490
8.98 3.0847 3.4048 3.3642
9.00 3.1505 3.4154 3.3792
9.02 3.2106 3.4255 3.3936
9.04 3.2622 3.4360 3.4072
9.06 3.3060 3.4477 3.4199
9.08 3.3461 3.4612 3.4319
9.10 3.3890 3.4767 3.4435
9.12 3.4416 3.4938 3.4551
9.14 3.5078 3.5120 3.4664
9.16 3.5872 3.5299 3.4774
9.18 3.6740 3.5463 3.4875
```

Each is summed from zero, a row standing for 0.01 eV on either side, and the table gives the photon energy by which the area reaches each value. Areas are used since the mesh leaves spikes in the curve itself.

| Area under ε₂ from zero (eV) | Reached at rest by (eV) | At 300 K, pattern 1 (eV) | At 300 K, pattern 2 (eV) | Shift (meV) |
| --- | --- | --- | --- | --- |
| 0.01 | 5.401 | 4.949 | 4.960 | −446 ± 6 |
| 0.03 | 5.477 | 5.133 | 5.148 | −337 ± 7 |
| 0.1 | 5.795 | 5.501 | 5.551 | −269 ± 25 |
| 0.3 | 6.369 | 6.028 | 6.066 | −322 ± 19 |
| 1 | 6.956 | 6.716 | 6.743 | −227 ± 14 |
| 3 | 7.753 | 7.586 | 7.603 | −159 ± 8 |

The area in each window, in eV, shows how the motion changes the absorption there.

| Window (eV) | At rest | At 300 K |
| --- | --- | --- |
| 4.0 to 4.5 | 0.0000 | 0.0001 ± 0.0001 |
| 4.5 to 5.0 | 0.0000 | 0.0136 ± 0.0004 |
| 5.0 to 5.5 | 0.0378 | 0.0807 ± 0.0049 |
| 5.5 to 6.0 | 0.1082 | 0.1802 ± 0.0049 |
| 6.0 to 6.5 | 0.2485 | 0.4109 ± 0.0079 |
| 6.5 to 7.0 | 0.6871 | 0.8082 ± 0.0078 |
| 7.0 to 7.5 | 1.2109 | 1.2325 ± 0.0002 |
| 7.5 to 8.0 | 1.5392 | 1.5654 ± 0.0115 |
| 8.0 to 8.5 | 1.6773 | 1.6678 ± 0.0088 |
| 8.5 to 9.0 | 1.4844 | 1.6376 ± 0.0078 |

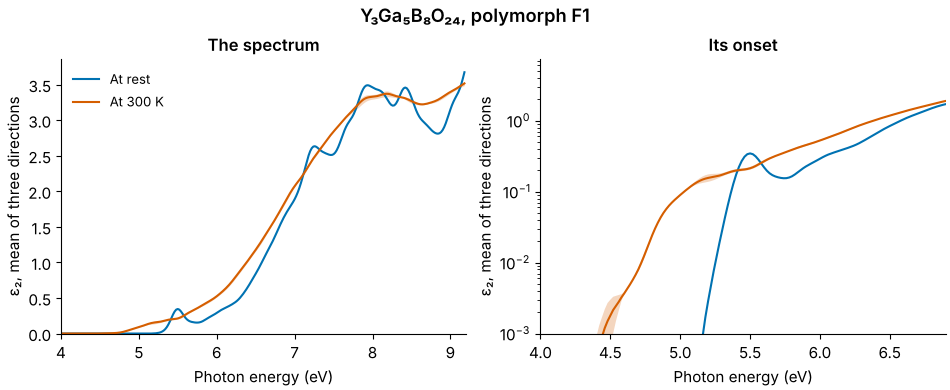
The imaginary part of the permittivity in a supercell of 160 atoms, at rest and displaced as at 300 K, on a linear and a logarithmic scale. The shading spans the two pairs of arrangements. Both curves have the same Gaussian smearing of 0.1 eV.

### Limits

The mesh's least gap at rest is 5.20 eV, against 5.07 eV at the wave vectors where the gap's shift is followed. A mesh this coarse can leave false peaks in either curve, and no finer one was tried.

The smallest areas can follow the smearing's tail and each arrangement's outermost levels, whose least gaps on the mesh are 4.82, 4.48, 4.73 and 4.62 eV. Those depend on the supercell's size, so these shifts aren't the gap's.

Electrons and holes don't interact, the gap is that of r²SCAN+rVV10, and spin–orbit coupling, thermal expansion and polar waves longer than the supercell are left out.

The bars are half the difference between two pairs of arrangements, and at least one in the last digit. They cover sampling alone, and two pairs can agree by chance.

The displacements are those of PET-MAD's harmonic phonons, and DFT's restoring work on them is 1.04 times the harmonic one.

### Wall time and hardware

VASP, r²SCAN+rVV10, self-consistent density and optical spectrum of a supercell of 160 atoms: 94 min of wall time in one run, on 60 virtual x86-64 CPUs of shared hosts, with one rank on each or on every other one
VASP, r²SCAN+rVV10, self-consistent density and optical spectrum of a supercell of 160 atoms: a median of 108.5 min of wall time each (45 to 249 over 4 runs, to the nearest minute), on 16 virtual x86-64 CPUs of shared hosts
